# Polymorphs under pressure: K3Na7Li8Si6O3F36, polymorph F1

DFT here is VASP in r²SCAN+rVV10.

The nominal charges in K3Na7Li8Si6O3F36 are K +1, Na +1, Li +1, Si +4, O -2 and F -1.

## The polymorphs of K3Na7Li8Si6O3F36 under pressure

Pressure favours the denser polymorph, since its free energy rises at a rate equal to its volume. All are counted from F1, which has the lowest free energy at 300 K among those calculated in DFT, though it need not have the lowest static energy. To first order, one that lies ΔF above it and differs in volume by ΔV overtakes it at P = −ΔF/ΔV, where one GPa times one Å³ is 6.2415 meV. The static energy ΔE gives a second estimate, without vibrations or the orderings' entropy.

No new runs are needed for this. A static energy is that of the polymorph's lowest state, as it was relaxed for the ranking in r²SCAN+rVV10, with no spin–orbit coupling, and a volume is the mean over its states by their shares at 300 K. The free energies are those of the polymorphs' ranking, which adds the learned potential's harmonic vibrations and the orderings' entropy to DFT's energies. A relaxation settles a volume only roughly, so a ΔV within a chosen 0.5%, here 0.059 Å³/atom, is taken to leave the crossing unresolved.

| polymorph | volume (Å³/atom) | ΔV (Å³/atom) | ΔF at 300 K (meV/atom) | static ΔE (meV/atom) | crossing at 300 K (GPa) | static crossing (GPa) |
| --- | --- | --- | --- | --- | --- | --- |
| F1 | 11.711 | 0.000 | 0.00 | 0.00 | — | — |
| F3 | 11.613 | -0.098 | +1.24 | +0.51 | 2.03 | 0.83 |
| S18 | 11.526 | -0.185 | +1.37 | +1.08 | 1.19 | 0.94 |
| S15 | 11.585 | -0.126 | +1.61 | +1.53 | 2.05 | 1.95 |
| F2 | 11.900 | +0.189 | +1.83 | +1.37 | none | none |
| S35 | 11.617 | -0.094 | +2.22 | +2.11 | 3.78 | 3.60 |
| S27 | 11.577 | -0.134 | +2.26 | +1.84 | 2.70 | 2.20 |
| S53 | 11.612 | -0.099 | +2.58 | +3.15 | 4.18 | 5.10 |
| S34 | 11.640 | -0.071 | +2.75 | +1.76 | 6.21 | 3.97 |
| S109 | 12.086 | +0.375 | +7.35 | +8.03 | none | none |
| S93 | 12.188 | +0.477 | +7.44 | +8.28 | none | none |
| S187 | 12.302 | +0.591 | +10.37 | +11.45 | none | none |

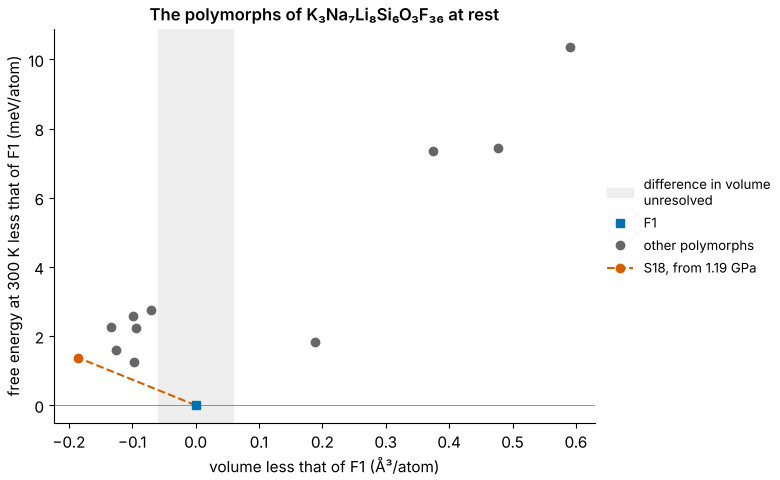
Each polymorph's free energy at 300 K against its static volume, both counted from those of F1. Pressure favours the points to the left. A dashed line leads to each polymorph that takes over, and its steepness is proportional to the pressure at which it does.

First order neglects that two polymorphs may compress differently, so it holds only at a pressure that is small beside the bulk modulus. That of F1's main ordering is 39.7 GPa, and the order is followed to a fifth of it, 7.9 GPa. At 300 K, S18 takes over from F1 at 1.37/(0.185 × 6.2415) = 1.19 GPa. Moving their difference in volume by 0.059 either way makes that 0.90 to 1.74 GPa, and each meV per atom of error in their free energies moves it by 0.87 GPa.

### How far to trust it

The thermal terms are the learned potential's and harmonic, which is poor for a polymorph with soft modes, and nothing here measures their error. The volumes are static ones at rest, so thermal expansion is left out. Only polymorphs that were calculated in DFT are compared, so a denser one that is high at rest would be missed, and so would decomposition into other compounds.
